# The orderings of Na4Tl2Zn12Ag3Hg3Au36 on framework F3

The nominal charges in Na4Tl2Zn12Ag3Hg3Au36 are Na +1, Tl +1, Zn +2, Ag +1, Hg +1 and Au -1. This lists ways in which its elements can be arranged on one framework, each relaxed, atoms and cell together. These energies come from a learned interatomic potential, not from DFT, and are for static structures at zero pressure.

Framework F3 was taken from state S950. In its cell of 60 atoms, Na, Zn, Ag, Hg and Tl share sites, which gives 749592043200 arrangements. With the shared sites taken as alike it has space group P1, and 1 symmetry operations map the cell on itself. 1773 distinct ones were relaxed. A lattice cluster expansion proposed most of them, by importance sampling, but every energy is the potential's own.

The mean cell, in Å and degrees: a 9.818, b 10.358, c 10.503, α 84.9, β 74.9, γ 77.9
Its other atoms, in fractional coordinates:
Au 0.083 0.666 0.334
Au 0.258 0.999 0.999
Au 0.185 0.466 0.136
Au 0.155 0.195 0.194
Au 0.853 0.304 0.300
Au 0.487 0.367 0.030
Au 0.384 0.570 0.233
Au 0.322 0.026 0.359
Au 0.349 0.301 0.302
Au 0.185 0.969 0.637
Au 0.020 0.136 0.467
Au 0.654 0.201 0.196
Au 0.416 0.332 0.668
Au 0.591 0.671 0.330
Au 0.517 0.136 0.467
Au 0.486 0.864 0.530
Au 0.155 0.696 0.696
Au 0.822 0.033 0.361
Au 0.581 0.170 0.831
Au 0.753 0.499 0.501
Au 0.685 0.970 0.632
Au 0.654 0.697 0.696
Au 0.351 0.804 0.804
Au 0.988 0.865 0.530
Au 0.752 0.002 0.998
Au 0.919 0.335 0.665
Au 0.855 0.803 0.800
Au 0.823 0.532 0.860
Au 0.520 0.640 0.968
Au 0.247 0.497 0.503
Au 0.921 0.834 0.164
Au 0.089 0.167 0.832
Au 0.022 0.636 0.968
Au 0.989 0.364 0.027
Au 0.687 0.472 0.132
Au 0.323 0.530 0.863
The shared sites:
1 0.284 0.270 0.936
2 0.054 0.396 0.395
3 0.951 0.105 0.100
4 0.423 0.830 0.166
5 0.452 0.108 0.102
6 0.220 0.229 0.563
7 0.115 0.935 0.269
8 0.551 0.401 0.393
9 0.621 0.939 0.267
10 0.390 0.060 0.726
11 0.284 0.765 0.435
12 0.721 0.231 0.561
13 0.786 0.770 0.434
14 0.559 0.900 0.892
15 0.450 0.605 0.602
16 0.887 0.065 0.729
17 0.951 0.605 0.601
18 0.729 0.729 0.058
19 0.618 0.437 0.769
20 0.056 0.897 0.898
21 0.117 0.438 0.769
22 0.888 0.564 0.229
23 0.784 0.271 0.934
24 0.223 0.725 0.064

Each line gives the elements on the shared sites in that order, the space group before relaxing if it isn't P1, the number of arrangements that symmetry makes the same as this one, the relaxed volume in Å³/atom, and the energy in meV per atom above the lowest state of Na4Tl2Zn12Ag3Hg3Au36 that the search found. These are the 100 lowest of the 1773, in no order.

Zn Zn Na Ag Zn Zn Hg Na Zn Zn Hg Tl Zn Zn Ag Na Zn Zn Ag Tl Zn Zn Hg Na, ×1, 16.71, +4.6
Zn Zn Ag Hg Zn Zn Ag Na Zn Zn Ag Hg Zn Zn Tl Na Zn Zn Na Hg Zn Zn Tl Na, ×1, 16.72, +4.2
Zn Zn Na Ag Zn Zn Hg Ag Zn Zn Ag Tl Zn Zn Hg Na Zn Zn Na Hg Zn Zn Tl Na, ×1, 16.72, +4.1
Zn Zn Na Ag Zn Zn Hg Na Zn Zn Ag Hg Zn Zn Tl Na Zn Zn Ag Hg Zn Zn Tl Na, ×1, 16.70, +3.7
Zn Zn Hg Ag Zn Zn Ag Hg Zn Zn Ag Na Zn Zn Na Tl Zn Zn Tl Na Zn Zn Na Hg, ×1, 16.72, +4.0
Zn Zn Tl Ag Zn Zn Ag Hg Zn Zn Ag Na Zn Zn Na Hg Zn Zn Tl Na Zn Zn Na Hg, ×1, 16.72, +4.3
Zn Zn Ag Ag Zn Zn Hg Na Zn Zn Ag Tl Zn Zn Hg Na Zn Zn Na Tl Zn Zn Hg Na, ×1, 16.70, +3.7
Zn Zn Na Ag Zn Zn Hg Na Zn Zn Ag Tl Zn Zn Hg Ag Zn Zn Na Tl Zn Zn Hg Na, ×1, 16.70, +3.6
Zn Zn Na Ag Zn Zn Tl Na Zn Zn Ag Hg Zn Zn Hg Na Zn Zn Ag Hg Zn Zn Tl Na, ×1, 16.71, +3.4
Zn Zn Na Ag Zn Zn Tl Na Zn Zn Na Hg Zn Zn Hg Na Zn Zn Ag Hg Zn Zn Tl Ag, ×1, 16.70, +4.5
Zn Zn Na Ag Zn Zn Hg Na Zn Zn Na Tl Zn Zn Hg Ag Zn Zn Na Tl Zn Zn Hg Ag, ×1, 16.70, +4.3
Zn Zn Na Ag Zn Zn Hg Ag Zn Zn Na Tl Zn Zn Hg Na Zn Zn Na Hg Zn Zn Tl Ag, ×1, 16.71, +3.9
Zn Zn Na Ag Zn Zn Tl Na Zn Zn Na Hg Zn Zn Hg Ag Zn Zn Ag Tl Zn Zn Hg Na, ×1, 16.71, +4.4
Zn Zn Ag Ag Zn Zn Tl Na Zn Zn Na Hg Zn Zn Hg Na Zn Zn Ag Tl Zn Zn Hg Na, ×1, 16.70, +4.4
Zn Zn Na Ag Zn Zn Tl Na Zn Zn Ag Tl Zn Zn Hg Na Zn Zn Ag Hg Zn Zn Hg Na, ×1, 16.70, +4.1
Zn Zn Na Ag Zn Zn Hg Na Zn Zn Ag Tl Zn Zn Tl Na Zn Zn Ag Hg Zn Zn Hg Na, ×1, 16.70, +4.2
Zn Zn Ag Ag Zn Zn Hg Na Zn Zn Na Hg Zn Zn Tl Na Zn Zn Ag Tl Zn Zn Hg Na, ×1, 16.70, +4.3
Zn Zn Ag Ag Zn Zn Hg Na Zn Zn Ag Hg Zn Zn Hg Na Zn Zn Na Tl Zn Zn Tl Na, ×1, 16.71, +3.5
Zn Zn Na Ag Zn Zn Hg Na Zn Zn Ag Hg Zn Zn Hg Ag Zn Zn Na Tl Zn Zn Tl Na, ×1, 16.70, +3.8
Zn Zn Na Ag Zn Zn Hg Na Zn Zn Ag Tl Zn Zn Hg Na Zn Zn Na Hg Zn Zn Tl Ag, ×1, 16.72, +3.2
Zn Zn Hg Ag Zn Zn Ag Tl Zn Zn Ag Na Zn Zn Na Tl Zn Zn Hg Na Zn Zn Na Hg, ×1, 16.72, +4.1
Zn Zn Na Ag Zn Zn Hg Na Zn Zn Na Tl Zn Zn Tl Na Zn Zn Ag Hg Zn Zn Hg Ag, ×1, 16.70, +4.2
Zn Zn Na Ag Zn Zn Hg Na Zn Zn Hg Tl Zn Zn Na Ag Zn Zn Ag Tl Zn Zn Hg Na, ×1, 16.71, +4.4
Zn Zn Hg Ag Zn Zn Ag Na Zn Zn Hg Ag Zn Zn Na Hg Zn Zn Tl Na Zn Zn Na Tl, ×1, 16.71, +4.2
Zn Zn Na Ag Zn Zn Ag Na Zn Zn Hg Hg Zn Zn Na Na Zn Zn Ag Tl Zn Zn Tl Hg, ×1, 16.72, +4.7
Zn Zn Na Ag Zn Zn Hg Na Zn Zn Ag Hg Zn Zn Hg Na Zn Zn Ag Tl Zn Zn Tl Na, ×1, 16.71, +3.0
Zn Zn Na Ag Zn Zn Hg Na Zn Zn Ag Tl Zn Zn Tl Ag Zn Zn Na Hg Zn Zn Hg Na, ×1, 16.70, +3.7
Zn Zn Ag Ag Zn Zn Hg Na Zn Zn Ag Tl Zn Zn Tl Na Zn Zn Na Hg Zn Zn Hg Na, ×1, 16.71, +3.2
Zn Zn Na Ag Zn Zn Tl Na Zn Zn Ag Tl Zn Zn Hg Ag Zn Zn Na Hg Zn Zn Hg Na, ×1, 16.70, +4.0
Zn Zn Ag Ag Zn Zn Tl Na Zn Zn Na Tl Zn Zn Hg Na Zn Zn Na Hg Zn Zn Hg Ag, ×1, 16.70, +4.4
Zn Zn Na Ag Zn Zn Tl Na Zn Zn Ag Hg Zn Zn Hg Na Zn Zn Na Tl Zn Zn Hg Ag, ×1, 16.70, +4.0
Zn Zn Na Ag Zn Zn Tl Na Zn Zn Na Tl Zn Zn Hg Ag Zn Zn Na Hg Zn Zn Hg Ag, ×1, 16.70, +4.6
Zn Zn Na Ag Zn Zn Hg Na Zn Zn Na Tl Zn Zn Tl Ag Zn Zn Na Hg Zn Zn Hg Ag, ×1, 16.71, +3.9
Zn Zn Na Ag Zn Zn Hg Na Zn Zn Ag Hg Zn Zn Tl Na Zn Zn Na Tl Zn Zn Hg Ag, ×1, 16.71, +3.6
Zn Zn Ag Ag Zn Zn Hg Na Zn Zn Na Tl Zn Zn Tl Na Zn Zn Na Hg Zn Zn Hg Ag, ×1, 16.71, +3.6
Zn Zn Na Ag Zn Zn Hg Na Zn Zn Na Hg Zn Zn Hg Na Zn Zn Ag Tl Zn Zn Tl Ag, ×1, 16.71, +3.8
Zn Zn Hg Ag Zn Zn Ag Tl Zn Zn Ag Na Zn Zn Na Hg Zn Zn Tl Na Zn Zn Na Hg, ×1, 16.72, +4.2
Zn Zn Ag Hg Zn Zn Ag Na Zn Zn Ag Hg Zn Zn Hg Na Zn Zn Na Tl Zn Zn Tl Na, ×1, 16.72, +4.6
Zn Zn Tl Ag Zn Zn Ag Na Zn Zn Hg Na Zn Zn Ag Hg Zn Zn Hg Na Zn Zn Na Tl, ×1, 16.72, +4.5
Zn Zn Na Ag Zn Zn Tl Na Zn Zn Hg Hg Zn Zn Ag Na Zn Zn Ag Hg Zn Zn Tl Na, ×1, 16.72, +4.5
Zn Zn Tl Ag Zn Zn Ag Hg Zn Zn Ag Na Zn Zn Na Tl Zn Zn Hg Na Zn Zn Na Hg, ×1, 16.72, +4.1
Zn Zn Na Ag Zn Zn Hg Ag Zn Zn Na Hg Zn Zn Hg Na Zn Zn Ag Tl Zn Zn Tl Na, ×1, 16.71, +4.5
Zn Zn Na Ag Zn Zn Tl Ag Zn Zn Ag Hg Zn Zn Hg Na Zn Zn Na Tl Zn Zn Hg Na, ×1, 16.71, +4.1
Zn Zn Na Ag Zn Zn Tl Na Zn Zn Ag Hg Zn Zn Hg Ag Zn Zn Na Hg Zn Zn Tl Na, ×1, 16.70, +4.3
Zn Zn Ag Ag Zn Zn Tl Na Zn Zn Na Hg Zn Zn Tl Na Zn Zn Ag Hg Zn Zn Hg Na, ×1, 16.70, +4.0
Zn Zn Tl Ag Zn Zn Ag Ag Zn Zn Hg Na Zn Zn Na Tl Zn Zn Hg Na Zn Zn Na Hg, ×1, 16.72, +4.1
Zn Zn Na Ag Zn Zn Hg Na Zn Zn Ag Tl Zn Zn Hg Na Zn Zn Ag Tl Zn Zn Hg Na, ×1, 16.71, +3.8
Zn Zn Na Ag Zn Zn Hg Na Zn Zn Ag Hg Zn Zn Tl Ag Zn Zn Na Hg Zn Zn Tl Na, ×1, 16.70, +4.0
Zn Zn Ag Ag Zn Zn Hg Na Zn Zn Ag Hg Zn Zn Tl Na Zn Zn Na Hg Zn Zn Tl Na, ×1, 16.71, +3.1
Zn Zn Ag Ag Zn Zn Hg Na Zn Zn Na Hg Zn Zn Tl Na Zn Zn Na Hg Zn Zn Tl Ag, ×1, 16.71, +3.8
Zn Zn Na Ag Zn Zn Hg Na Zn Zn Na Tl Zn Zn Hg Na Zn Zn Ag Tl Zn Zn Hg Ag, ×1, 16.70, +4.3
Zn Zn Na Ag Zn Zn Hg Ag Zn Zn Na Hg Zn Zn Tl Na Zn Zn Na Tl Zn Zn Hg Ag, ×1, 16.71, +4.4
Zn Zn Na Ag Zn Zn Hg Na Zn Zn Na Tl Zn Zn Hg Na Zn Zn Ag Hg Zn Zn Tl Ag, ×1, 16.70, +4.2
Zn Zn Na Ag Zn Zn Hg Na Zn Zn Ag Tl Zn Zn Tl Na Zn Zn Na Hg Zn Zn Hg Ag, ×1, 16.71, +3.3
Zn Zn Na Ag Zn Zn Tl Na Zn Zn Ag Tl Zn Zn Hg Na Zn Zn Na Hg Zn Zn Hg Ag, ×1, 16.70, +4.0
Zn Zn Ag Ag Zn Zn Tl Na Zn Zn Ag Hg Zn Zn Hg Na Zn Zn Na Tl Zn Zn Hg Na, ×1, 16.70, +4.3
Zn Zn Na Ag Zn Zn Tl Na Zn Zn Ag Hg Zn Zn Hg Ag Zn Zn Na Tl Zn Zn Hg Na, ×1, 16.70, +3.7
Zn Zn Na Ag Zn Zn Hg Na Zn Zn Ag Hg Zn Zn Tl Ag Zn Zn Na Tl Zn Zn Hg Na, ×1, 16.70, +3.6
Zn Zn Ag Ag Zn Zn Hg Na Zn Zn Ag Hg Zn Zn Tl Na Zn Zn Na Tl Zn Zn Hg Na, ×1, 16.70, +3.6
Zn Zn Na Ag Zn Zn Hg Na Zn Zn Na Hg Zn Zn Hg Ag Zn Zn Ag Tl Zn Zn Tl Na, ×1, 16.70, +4.7
Zn Zn Na Ag Zn Zn Hg Na Zn Zn Ag Tl Zn Zn Hg Na Zn Zn Ag Hg Zn Zn Tl Na, ×1, 16.71, +3.8
Zn Zn Na Ag Zn Zn Hg Ag Zn Zn Ag Hg Zn Zn Tl Na Zn Zn Na Hg Zn Zn Tl Na, ×1, 16.71, +4.4
Zn Zn Na Ag Zn Zn Tl Ag Zn Zn Ag Hg Zn Zn Hg Na Zn Zn Na Hg Zn Zn Tl Na, ×1, 16.71, +4.3
Zn Zn Tl Ag Zn Zn Ag Na Zn Zn Hg Na Zn Zn Na Tl Zn Zn Hg Na Zn Zn Ag Hg, ×1, 16.72, +4.4
Zn Zn Hg Ag Zn Zn Ag Na Zn Zn Tl Na Zn Zn Na Hg Zn Zn Tl Ag Zn Zn Na Hg, ×1, 16.72, +4.7
Zn Zn Tl Ag Zn Zn Ag Na Zn Zn Hg Na Zn Zn Na Hg Zn Zn Tl Ag Zn Zn Na Hg, ×1, 16.72, +4.5
Zn Zn Tl Ag Zn Zn Ag Na Zn Zn Tl Na Zn Zn Ag Hg Zn Zn Hg Na Zn Zn Na Hg, ×1, 16.71, +4.6
Zn Zn Na Ag Zn Zn Tl Na Zn Zn Ag Hg Zn Zn Hg Na Zn Zn Na Hg Zn Zn Tl Ag, ×1, 16.71, +4.0
Zn Zn Na Ag Zn Zn Tl Na Zn Zn Na Hg Zn Zn Tl Na Zn Zn Ag Hg Zn Zn Hg Ag, ×1, 16.70, +4.5
Zn Zn Na Ag Zn Zn Hg Na Zn Zn Ag Hg Zn Zn Tl Na Zn Zn Na Hg Zn Zn Tl Ag, ×1, 16.71, +3.4
Zn Zn Na Ag Zn Zn Ag Tl Zn Zn Hg Na Zn Zn Na Tl Zn Zn Hg Na Zn Zn Ag Hg, ×1, 16.72, +4.6
Zn Zn Hg Ag Zn Zn Ag Tl Zn Zn Hg Na Zn Zn Na Tl Zn Zn Hg Na Zn Zn Na Ag, ×1, 16.72, +4.2
Zn Zn Tl Ag Zn Zn Ag Na Zn Zn Tl Ag Zn Zn Na Hg Zn Zn Hg Na Zn Zn Na Hg, ×1, 16.71, +3.8
Zn Zn Hg Ag Zn Zn Na Tl Zn Zn Hg Na Zn Zn Na Hg Zn Zn Tl Ag Zn Zn Na Ag, ×1, 16.72, +4.6
Zn Zn Na Ag Zn Zn Hg Ag Zn Zn Na Hg Zn Zn Hg Na Zn Zn Na Tl Zn Zn Tl Ag, ×1, 16.71, +3.7
Zn Zn Hg Ag Zn Zn Ag Tl Zn Zn Ag Na Zn Zn Na Hg Zn Zn Hg Na Zn Zn Na Tl, ×1, 16.71, +4.7
Zn Zn Ag Ag Zn Zn Hg Na Zn Zn Hg Tl Zn Zn Na Na Zn Zn Ag Hg Zn Zn Tl Na, ×1, 16.71, +4.6
Zn Zn Tl Ag Zn Zn Ag Na Zn Zn Hg Hg Zn Zn Na Tl Zn Zn Ag Na Zn Zn Na Hg, ×1, 16.72, +4.1
Zn Zn Na Ag Zn Zn Hg Na Zn Zn Ag Tl Zn Zn Hg Na Zn Zn Na Tl Zn Zn Hg Ag, ×1, 16.71, +3.3
Zn Zn Ag Ag Zn Zn Tl Na Zn Zn Na Hg Zn Zn Hg Na Zn Zn Ag Hg Zn Zn Tl Na, ×1, 16.70, +4.5
Zn Zn Na Ag Zn Zn Tl Na Zn Zn Ag Hg Zn Zn Tl Ag Zn Zn Na Hg Zn Zn Hg Na, ×1, 16.70, +3.9
Zn Zn Ag Ag Zn Zn Tl Na Zn Zn Ag Hg Zn Zn Tl Na Zn Zn Na Hg Zn Zn Hg Na, ×1, 16.70, +3.8
Zn Zn Ag Ag Zn Zn Hg Na Zn Zn Na Hg Zn Zn Tl Na Zn Zn Ag Hg Zn Zn Tl Na, ×1, 16.70, +4.3
Zn Zn Na Ag Zn Zn Hg Ag Zn Zn Ag Hg Zn Zn Hg Na Zn Zn Na Tl Zn Zn Tl Na, ×1, 16.72, +3.5
Zn Zn Hg Ag Zn Zn Ag Na Zn Zn Hg Na Zn Zn Ag Tl Zn Zn Tl Na Zn Zn Na Hg, ×1, 16.73, +3.9
Zn Zn Na Ag Zn Zn Tl Ag Zn Zn Na Hg Zn Zn Hg Na Zn Zn Ag Tl Zn Zn Hg Na, ×1, 16.71, +4.6
Zn Zn Na Ag Zn Zn Hg Ag Zn Zn Na Tl Zn Zn Hg Na Zn Zn Na Tl Zn Zn Hg Ag, ×1, 16.71, +3.8
Zn Zn Na Ag Zn Zn Tl Na Zn Zn Na Hg Zn Zn Hg Na Zn Zn Ag Tl Zn Zn Hg Ag, ×1, 16.70, +4.4
Zn Zn Na Ag Zn Zn Hg Na Zn Zn Ag Hg Zn Zn Hg Na Zn Zn Na Tl Zn Zn Tl Ag, ×1, 16.72, +3.2
Zn Zn Ag Ag Zn Zn Hg Na Zn Zn Na Tl Zn Zn Hg Na Zn Zn Na Hg Zn Zn Tl Ag, ×1, 16.71, +3.8
Zn Zn Ag Ag Zn Zn Hg Na Zn Zn Ag Tl Zn Zn Hg Na Zn Zn Na Hg Zn Zn Tl Na, ×1, 16.71, +3.2
Zn Zn Ag Ag Zn Zn Ag Na Zn Zn Hg Tl Zn Zn Na Na Zn Zn Na Hg Zn Zn Tl Hg, ×1, 16.73, +4.7
Zn Zn Hg Ag Zn Zn Ag Na Zn Zn Hg Na Zn Zn Na Tl Zn Zn Tl Na Zn Zn Ag Hg, ×1, 16.72, +4.0
Zn Zn Na Ag Zn Zn Hg Na Zn Zn Ag Tl Zn Zn Hg Ag Zn Zn Na Hg Zn Zn Tl Na, ×1, 16.70, +4.0
Zn Zn Tl Ag Zn Zn Na Ag Zn Zn Hg Ag Zn Zn Na Hg Zn Zn Hg Na Zn Zn Na Tl, ×1, 16.72, +4.2
Zn Zn Ag Ag Zn Zn Hg Na Zn Zn Na Tl Zn Zn Tl Na Zn Zn Ag Hg Zn Zn Hg Na, ×1, 16.70, +4.3
Zn Zn Na Ag Zn Zn Hg Na Zn Zn Ag Hg Zn Zn Tl Na Zn Zn Ag Tl Zn Zn Hg Na, ×1, 16.70, +3.7
Zn Zn Hg Ag Zn Zn Ag Na Zn Zn Tl Na Zn Zn Na Hg Zn Zn Tl Na Zn Zn Ag Hg, ×1, 16.71, +4.3
Zn Zn Na Ag Zn Zn Tl Na Zn Zn Ag Hg Zn Zn Hg Na Zn Zn Ag Tl Zn Zn Hg Na, ×1, 16.71, +3.4
Zn Zn Na Ag Zn Zn Hg Ag Zn Zn Ag Tl Zn Zn Hg Na Zn Zn Na Tl Zn Zn Hg Na, ×1, 16.71, +4.0

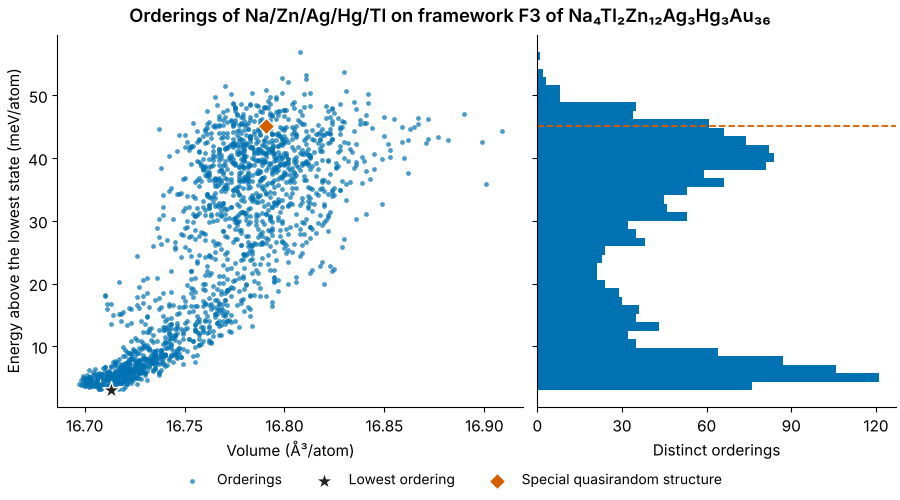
A sample of 1,773 orderings of Na/Zn/Ag/Hg/Tl in the 60-atom cell of framework F3, weighted towards low energies, lies from +3.0 to +57.0 meV/atom once relaxed. The special quasirandom structure lies at +45.2.
